# Thermoelectric transport: Zr5Se4Xe12N24Cl12, polymorph S17

The bands are VASP's, in r²SCAN, with a Hubbard U where the polymorph has one.

The nominal charges in Zr5Se4Xe12N24Cl12 are Zr +4, Se +4, Xe +4, N -3 and Cl -1.

## Thermoelectric transport in Zr5Se4Xe12N24Cl12 (S17)

The values are those of state S17, which stands for the polymorph. The bands, and any rates of scattering, are those of the calculation of the carriers.

### From the bands alone

The Seebeck coefficient S is the mean entropy that a carrier takes with it, over its charge. It depends on how the time between collisions changes with energy, and not on its size, so with few carriers, all of one kind, the bands nearly settle it. Rigid bands are filled to each doping. Two simple models show how much it hangs on the scattering: one time for all carriers, and a rate in proportion to the density of states, as sound waves give. σ/τ is the conductivity for each second of that one time. A mean S is tr(σS)/tr σ, in which each direction counts by its conductivity, so off-diagonal terms can put it outside the three entries shown. The second model's rate can turn the sign of S, which is that model's doing and no prediction. Where heat excites about as many carriers as the doping gives, electrons and holes cancel in S, which then hangs on the gap and on the ratio of their times.

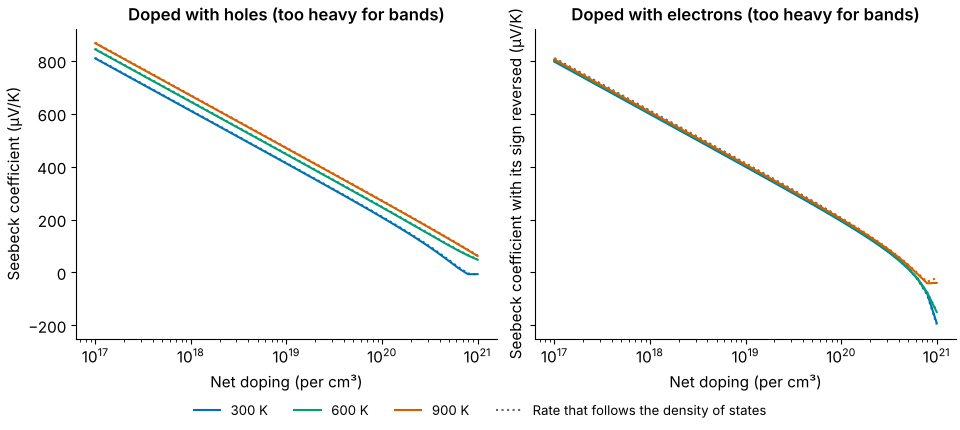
The Seebeck coefficient of Zr5Se4Xe12N24Cl12 (S17) from its bands alone, for grains side by side. Solid lines give every carrier the same time between collisions, and dotted ones a rate of scattering in proportion to the density of states. Where the carriers are too heavy for bands, the values are only formal.

With holes, which are too heavy for band transport, so that these are formal values, BoltzTraP2's sums give the following, with S in μV/K:

| T (K) | Net doping per cm³ | Fermi level into the band (eV) | S xx | S yy | S zz | Mean S | Mean S in the second model | σ/τ (S/(m s)) |
| --- | --- | --- | --- | --- | --- | --- | --- | --- |
| 300 | 10¹⁷ | −0.214 | +814 | +795 | +781 | +809 | +811 | 1.78×10¹⁴ |
| 300 | 3×10¹⁷ | −0.186 | +719 | +700 | +686 | +715 | +716 | 5.35×10¹⁴ |
| 300 | 10¹⁸ | −0.155 | +615 | +597 | +583 | +611 | +612 | 1.78×10¹⁵ |
| 300 | 3×10¹⁸ | −0.126 | +521 | +502 | +488 | +516 | +518 | 5.34×10¹⁵ |
| 300 | 10¹⁹ | −0.095 | +416 | +398 | +384 | +412 | +414 | 1.77×10¹⁶ |
| 300 | 3×10¹⁹ | −0.066 | +321 | +304 | +288 | +316 | +318 | 5.23×10¹⁶ |
| 300 | 10²⁰ | −0.032 | +212 | +201 | +181 | +208 | +211 | 1.65×10¹⁷ |
| 300 | 3×10²⁰ | +0.004 | +104 | +114 | +77 | +101 | +104 | 4.13×10¹⁷ |
| 300 | 10²¹ | +0.075 | −6 | +125 | −24 | −6 | −8 | 4.93×10¹⁷ |
| 600 | 10¹⁷ | −0.459 | +846 | +890 | +820 | +843 | +845 | 9.73×10¹³ |
| 600 | 3×10¹⁷ | −0.402 | +751 | +795 | +725 | +749 | +751 | 2.92×10¹⁴ |
| 600 | 10¹⁸ | −0.340 | +648 | +691 | +622 | +645 | +647 | 9.72×10¹⁴ |
| 600 | 3×10¹⁸ | −0.283 | +553 | +597 | +527 | +550 | +552 | 2.91×10¹⁵ |
| 600 | 10¹⁹ | −0.221 | +449 | +493 | +423 | +446 | +448 | 9.67×10¹⁵ |
| 600 | 3×10¹⁹ | −0.163 | +354 | +399 | +328 | +351 | +353 | 2.86×10¹⁶ |
| 600 | 10²⁰ | −0.098 | +249 | +298 | +222 | +246 | +248 | 9.11×10¹⁶ |
| 600 | 3×10²⁰ | −0.033 | +150 | +211 | +122 | +148 | +150 | 2.38×10¹⁷ |
| 600 | 10²¹ | +0.065 | +51 | +118 | +9 | +48 | +49 | 4.84×10¹⁷ |
| 900 | 10¹⁷ | −0.715 | +869 | +920 | +848 | +867 | +868 | 6.59×10¹³ |
| 900 | 3×10¹⁷ | −0.630 | +774 | +825 | +753 | +772 | +774 | 1.98×10¹⁴ |
| 900 | 10¹⁸ | −0.536 | +670 | +722 | +650 | +668 | +670 | 6.59×10¹⁴ |
| 900 | 3×10¹⁸ | −0.451 | +576 | +627 | +555 | +574 | +575 | 1.97×10¹⁵ |
| 900 | 10¹⁹ | −0.357 | +472 | +523 | +451 | +470 | +471 | 6.56×10¹⁵ |
| 900 | 3×10¹⁹ | −0.271 | +377 | +429 | +356 | +375 | +377 | 1.95×10¹⁶ |
| 900 | 10²⁰ | −0.175 | +272 | +325 | +251 | +270 | +272 | 6.26×10¹⁶ |
| 900 | 3×10²⁰ | −0.081 | +175 | +231 | +153 | +173 | +175 | 1.69×10¹⁷ |
| 900 | 10²¹ | +0.048 | +64 | +120 | +39 | +62 | +64 | 3.92×10¹⁷ |

With four different tenths of the k-points left out of the fit, the mean S at 300 K and 10¹⁹ holes per cm³ is +411.7, +411.8, +412.7 and +411.8.

With electrons, which are too heavy for band transport, so that these are formal values, BoltzTraP2's sums give the following, with S in μV/K:

| T (K) | Net doping per cm³ | Fermi level into the band (eV) | S xx | S yy | S zz | Mean S | Mean S in the second model | σ/τ (S/(m s)) |
| --- | --- | --- | --- | --- | --- | --- | --- | --- |
| 300 | 10¹⁷ | −0.208 | −797 | −745 | −748 | −797 | −810 | 5.36×10¹⁴ |
| 300 | 3×10¹⁷ | −0.180 | −702 | −651 | −654 | −702 | −716 | 1.61×10¹⁵ |
| 300 | 10¹⁸ | −0.148 | −598 | −547 | −550 | −598 | −612 | 5.35×10¹⁵ |
| 300 | 3×10¹⁸ | −0.120 | −504 | −452 | −455 | −504 | −517 | 1.60×10¹⁶ |
| 300 | 10¹⁹ | −0.088 | −399 | −348 | −351 | −399 | −413 | 5.33×10¹⁶ |
| 300 | 3×10¹⁹ | −0.059 | −303 | −252 | −255 | −303 | −316 | 1.58×10¹⁷ |
| 300 | 10²⁰ | −0.024 | −194 | −145 | −148 | −194 | −206 | 5.08×10¹⁷ |
| 300 | 3×10²⁰ | +0.018 | −81 | −46 | −46 | −81 | −89 | 1.31×10¹⁸ |
| 300 | 10²¹ | +0.134 | +192 | −63 | +149 | +192 | +197 | 5.17×10¹⁷ |
| 600 | 10¹⁷ | −0.439 | −802 | −1064 | −782 | −802 | −806 | 3.46×10¹⁴ |
| 600 | 3×10¹⁷ | −0.382 | −707 | −970 | −687 | −707 | −712 | 1.04×10¹⁵ |
| 600 | 10¹⁸ | −0.320 | −603 | −866 | −583 | −603 | −608 | 3.46×10¹⁵ |
| 600 | 3×10¹⁸ | −0.263 | −508 | −772 | −489 | −508 | −513 | 1.04×10¹⁶ |
| 600 | 10¹⁹ | −0.200 | −404 | −671 | −384 | −404 | −409 | 3.44×10¹⁶ |
| 600 | 3×10¹⁹ | −0.142 | −308 | −584 | −289 | −308 | −312 | 1.02×10¹⁷ |
| 600 | 10²⁰ | −0.075 | −198 | −507 | −181 | −198 | −202 | 3.20×10¹⁷ |
| 600 | 3×10²⁰ | −0.002 | −85 | −488 | −74 | −85 | −88 | 7.90×10¹⁷ |
| 600 | 10²¹ | +0.179 | +150 | −409 | +163 | +150 | +147 | 3.77×10¹⁷ |
| 900 | 10¹⁷ | −0.676 | −805 | −1194 | −794 | −805 | −808 | 2.46×10¹⁴ |
| 900 | 3×10¹⁷ | −0.591 | −710 | −1100 | −699 | −710 | −713 | 7.38×10¹⁴ |
| 900 | 10¹⁸ | −0.497 | −607 | −996 | −595 | −607 | −610 | 2.46×10¹⁵ |
| 900 | 3×10¹⁸ | −0.412 | −512 | −901 | −500 | −512 | −515 | 7.36×10¹⁵ |
| 900 | 10¹⁹ | −0.318 | −408 | −797 | −396 | −408 | −411 | 2.44×10¹⁶ |
| 900 | 3×10¹⁹ | −0.231 | −311 | −703 | −300 | −312 | −314 | 7.20×10¹⁶ |
| 900 | 10²⁰ | −0.131 | −202 | −597 | −192 | −202 | −205 | 2.26×10¹⁷ |
| 900 | 3×10²⁰ | −0.026 | −91 | −493 | −82 | −91 | −94 | 5.52×10¹⁷ |
| 900 | 10²¹ | +0.202 | +41 | −260 | +122 | +40 | +21 | 4.45×10¹⁷ |

With four different tenths of the k-points left out of the fit, the mean S at 300 K and 10¹⁹ electrons per cm³ is −399.3, −399.4, −399.6 and −399.3.

### Limits

The error bar on a Seebeck coefficient from the bands alone is its largest change when a tenth of the k-points is left out of the fit. That covers the sampling alone, and not the functional or the model. Spin–orbit coupling is left out of S17, though heavy elements make up much of a band edge in the run that relaxed the cell, so that side's mass is uncertain. No power factor is given for holes. The holes' conductivity mass is over 3 electron masses, so they would go only about an atomic spacing between collisions, and band transport doesn't describe them. No power factor is given for electrons. The electrons' conductivity mass is over 3 electron masses, so they would go only about an atomic spacing between collisions, and band transport doesn't describe them. The holes are so heavy that they may hop, and the Seebeck coefficient of a band then doesn't apply. The electrons are so heavy that they may hop, and the Seebeck coefficient of a band then doesn't apply. The bands are taken as rigid, and as they are at 0 K. Whether the crystal can be doped so far, or survives these temperatures, isn't decided here.
